# Fermi surface and conduction: MgGa2Ge20, polymorph F1

The bands are VASP's, in r²SCAN, with a Hubbard U where the polymorph has one.

MgGa2Ge20 is treated as an alloy, with no charges.

## Fermi surface and conduction of MgGa2Ge20 (F1)

The values are those of state F1-1, which stands for 98% of the polymorph at 300 K. The other orderings are left out.

The cell, in Å, is the one relaxed in r²SCAN+rVV10, with 23 atoms. Tensors are in its Cartesian frame.

```
   -2.0269     3.5107     0.0000
    2.0269     3.5107     0.0000
    2.0269    -1.1702   -36.4030
```

The density was found in r²SCAN without spin polarisation or U, in VASP, with plane waves to 500 eV on a 9×9×9 mesh. The levels were then calculated on a 20×20×20 mesh, at 781 distinct points, and BoltzTraP2's Fourier series carried them to a 147×147×15 one. The series was made smooth as if the cell were 22 Å long, since the dispersion along a longer one would fade between the calculated points. All that took 4362 s on 60 CPUs (AMD EPYC). These are the levels of the 8 bands that come nearest to the Fermi level, in eV from VASP's value of it, at the 120 points where one is nearest.

| k | Band 150 | Band 151 | Band 152 | Band 153 | Band 154 | Band 155 | Band 156 | Band 157 |
| --- | --- | --- | --- | --- | --- | --- | --- | --- |
| (0, 0.05, 0) | −0.342 | −0.172 | −0.133 | 0.000 | 0.163 | 0.485 | 0.608 | 0.654 |
| (0, 0, 0.05) | −0.122 | −0.122 | −0.001 | 0.137 | 0.168 | 0.234 | 0.234 | 0.279 |
| (0, 0.45, 0.05) | −1.927 | −1.697 | −1.660 | −1.600 | −1.434 | −0.001 | 0.424 | 0.712 |
| (0, 0.45, 0.1) | −1.923 | −1.708 | −1.665 | −1.591 | −1.435 | −0.001 | 0.432 | 0.713 |
| (0.05, 0, 0) | −0.344 | −0.171 | −0.134 | −0.002 | 0.163 | 0.485 | 0.608 | 0.655 |
| (0, 0.45, 0.15) | −1.916 | −1.722 | −1.671 | −1.580 | −1.438 | −0.002 | 0.443 | 0.714 |
| (0, 0.45, 0) | −1.926 | −1.691 | −1.658 | −1.604 | −1.433 | −0.003 | 0.417 | 0.712 |
| (0, 0.45, 0.2) | −1.905 | −1.737 | −1.679 | −1.568 | −1.441 | −0.003 | 0.454 | 0.716 |
| (0.05, 0.05, 0.05) | −0.342 | −0.172 | −0.134 | −0.004 | 0.163 | 0.485 | 0.608 | 0.657 |
| (0.45, 0.45, 0.05) | −1.921 | −1.693 | −1.658 | −1.602 | −1.433 | −0.005 | 0.414 | 0.712 |
| (−0.45, 0, 0.2) | −1.891 | −1.754 | −1.688 | −1.557 | −1.445 | −0.005 | 0.464 | 0.719 |
| (0.45, 0.45, 0.1) | −1.913 | −1.702 | −1.660 | −1.596 | −1.435 | −0.007 | 0.414 | 0.712 |
| (0.05, 0, 0.05) | −0.348 | −0.169 | −0.137 | −0.008 | 0.163 | 0.485 | 0.608 | 0.658 |
| (−0.45, 0, 0.15) | −1.876 | −1.771 | −1.697 | −1.546 | −1.449 | −0.008 | 0.474 | 0.723 |
| (0.45, 0.45, 0.15) | −1.903 | −1.714 | −1.664 | −1.586 | −1.437 | −0.010 | 0.416 | 0.712 |
| (−0.45, 0, 0.1) | −1.861 | −1.787 | −1.707 | −1.537 | −1.453 | −0.011 | 0.480 | 0.728 |
| (0.05, 0.05, 0.1) | −0.344 | −0.171 | −0.138 | −0.011 | 0.163 | 0.485 | 0.608 | 0.663 |
| (0.1, 0.05, 0.4) | −0.497 | −0.377 | −0.338 | −0.231 | −0.012 | 0.934 | 1.052 | 1.128 |
| (0.1, 0.05, 0.45) | −0.495 | −0.376 | −0.336 | −0.238 | −0.012 | 0.934 | 1.052 | 1.128 |
| (0.45, 0.45, 0.2) | −1.890 | −1.729 | −1.670 | −1.574 | −1.439 | −0.013 | 0.421 | 0.712 |
| (0.1, 0.05, 0.3) | −0.513 | −0.390 | −0.345 | −0.193 | −0.013 | 0.933 | 1.052 | 1.121 |
| (0.1, 0.05, 0.35) | −0.504 | −0.382 | −0.343 | −0.215 | −0.013 | 0.934 | 1.052 | 1.125 |
| (−0.45, 0, 0.05) | −1.846 | −1.802 | −1.715 | −1.530 | −1.457 | −0.014 | 0.483 | 0.732 |
| (0.1, 0.05, 0.25) | −0.522 | −0.400 | −0.344 | −0.169 | −0.015 | 0.933 | 1.053 | 1.115 |
| (0.45, 0, 0) | −1.835 | −1.812 | −1.721 | −1.525 | −1.459 | −0.016 | 0.482 | 0.733 |
| (0.1, 0.05, 0.2) | −0.530 | −0.410 | −0.342 | −0.146 | −0.016 | 0.933 | 1.053 | 1.106 |
| (0.45, 0.45, 0.25) | −1.876 | −1.746 | −1.679 | −1.563 | −1.443 | −0.016 | 0.429 | 0.714 |
| (0.05, 0, 0.1) | −0.354 | −0.166 | −0.143 | −0.017 | 0.163 | 0.485 | 0.608 | 0.664 |
| (0.45, 0, 0.05) | −1.830 | −1.814 | −1.722 | −1.524 | −1.460 | −0.018 | 0.477 | 0.730 |
| (0.45, 0, 0.25) | −1.862 | −1.763 | −1.689 | −1.552 | −1.447 | −0.018 | 0.438 | 0.715 |
| (0.45, 0, 0.1) | −1.831 | −1.808 | −1.718 | −1.527 | −1.458 | −0.019 | 0.469 | 0.725 |
| (0.1, 0.05, 0.15) | −0.536 | −0.420 | −0.339 | −0.124 | −0.019 | 0.933 | 1.053 | 1.096 |
| (0.45, 0, 0.2) | −1.849 | −1.779 | −1.699 | −1.541 | −1.451 | −0.019 | 0.448 | 0.718 |
| (0.45, 0, 0.15) | −1.838 | −1.795 | −1.710 | −1.533 | −1.455 | −0.020 | 0.459 | 0.721 |
| (0.1, 0.05, 0.1) | −0.539 | −0.428 | −0.337 | −0.105 | −0.021 | 0.933 | 1.054 | 1.087 |
| (0.05, 0.05, 0.15) | −0.348 | −0.169 | −0.143 | −0.022 | 0.163 | 0.485 | 0.607 | 0.669 |
| (0, 0.5, 0) | −1.951 | −1.718 | −1.695 | −1.632 | −1.461 | −0.023 | 0.405 | 0.712 |
| (0, 0.1, 0) | −0.624 | −0.470 | −0.311 | −0.156 | −0.024 | 1.066 | 1.102 | 1.205 |
| (0.1, 0.1, 0.05) | −0.614 | −0.469 | −0.311 | −0.160 | −0.024 | 1.065 | 1.105 | 1.206 |
| (0, 0.5, 0.05) | −1.949 | −1.721 | −1.695 | −1.629 | −1.462 | −0.024 | 0.406 | 0.712 |
| (0.1, 0.1, 0.1) | −0.596 | −0.470 | −0.311 | −0.170 | −0.024 | 1.064 | 1.111 | 1.208 |
| (0.1, 0, 0) | −0.617 | −0.480 | −0.306 | −0.163 | −0.025 | 1.067 | 1.106 | 1.204 |
| (0.1, 0, 0.05) | −0.600 | −0.487 | −0.302 | −0.174 | −0.025 | 1.067 | 1.114 | 1.205 |
| (−0.1, 0, 0.05) | −0.625 | −0.474 | −0.309 | −0.157 | −0.025 | 1.067 | 1.102 | 1.205 |
| (0.1, 0.05, 0.05) | −0.540 | −0.434 | −0.335 | −0.089 | −0.025 | 0.933 | 1.055 | 1.078 |
| (0, 0.5, 0.1) | −1.944 | −1.731 | −1.698 | −1.621 | −1.463 | −0.025 | 0.410 | 0.712 |
| (0.1, 0.1, 0.15) | −0.573 | −0.474 | −0.308 | −0.184 | −0.025 | 1.064 | 1.119 | 1.210 |
| (0.1, 0.1, 0.2) | −0.547 | −0.480 | −0.305 | −0.202 | −0.025 | 1.064 | 1.130 | 1.213 |
| (0.1, 0, 0.1) | −0.578 | −0.496 | −0.298 | −0.190 | −0.026 | 1.067 | 1.125 | 1.205 |
| (0.1, 0, 0.15) | −0.550 | −0.505 | −0.295 | −0.209 | −0.026 | 1.067 | 1.137 | 1.207 |
| (0.1, 0.1, 0.25) | −0.518 | −0.488 | −0.302 | −0.225 | −0.026 | 1.064 | 1.142 | 1.217 |
| (0.1, 0.1, 0.3) | −0.497 | −0.487 | −0.298 | −0.251 | −0.026 | 1.064 | 1.153 | 1.223 |
| (0.05, 0, 0.15) | −0.360 | −0.163 | −0.150 | −0.027 | 0.162 | 0.485 | 0.607 | 0.670 |
| (0, 0.5, 0.15) | −1.936 | −1.744 | −1.702 | −1.610 | −1.465 | −0.027 | 0.416 | 0.712 |
| (0.1, 0, 0.2) | −0.520 | −0.514 | −0.292 | −0.232 | −0.027 | 1.066 | 1.150 | 1.209 |
| (0.1, 0, 0.25) | −0.521 | −0.488 | −0.289 | −0.258 | −0.027 | 1.066 | 1.162 | 1.214 |
| (0.1, 0.1, 0.35) | −0.506 | −0.456 | −0.294 | −0.279 | −0.027 | 1.064 | 1.163 | 1.231 |
| (0.1, 0.1, 0.4) | −0.514 | −0.425 | −0.308 | −0.291 | −0.027 | 1.064 | 1.171 | 1.239 |
| (0.1, 0, 0.45) | −0.521 | −0.398 | −0.334 | −0.289 | −0.027 | 1.065 | 1.176 | 1.243 |
| (0.1, 0.05, 0) | −0.540 | −0.438 | −0.334 | −0.078 | −0.028 | 0.933 | 1.057 | 1.072 |
| (0.1, 0, 0.3) | −0.526 | −0.455 | −0.288 | −0.286 | −0.028 | 1.066 | 1.171 | 1.221 |
| (0.1, 0, 0.35) | −0.528 | −0.423 | −0.314 | −0.287 | −0.028 | 1.065 | 1.176 | 1.230 |
| (0.1, 0, 0.4) | −0.526 | −0.396 | −0.337 | −0.288 | −0.028 | 1.065 | 1.177 | 1.239 |
| (0, 0.5, 0.2) | −1.925 | −1.760 | −1.708 | −1.599 | −1.468 | −0.029 | 0.424 | 0.712 |
| (0.05, 0.1, 0) | −0.540 | −0.440 | −0.334 | −0.074 | −0.030 | 0.933 | 1.058 | 1.069 |
| (0.5, 0, 0.25) | −1.913 | −1.777 | −1.715 | −1.587 | −1.472 | −0.031 | 0.433 | 0.712 |
| (0.05, 0.05, 0.2) | −0.353 | −0.166 | −0.152 | −0.033 | 0.163 | 0.485 | 0.607 | 0.674 |
| (0.5, 0, 0.2) | −1.900 | −1.794 | −1.722 | −1.576 | −1.476 | −0.034 | 0.443 | 0.713 |
| (0.5, 0, 0.15) | −1.888 | −1.811 | −1.730 | −1.566 | −1.480 | −0.036 | 0.451 | 0.715 |
| (0.5, 0, 0.1) | −1.878 | −1.826 | −1.737 | −1.558 | −1.484 | −0.038 | 0.458 | 0.718 |
| (0.05, 0, 0.2) | −0.368 | −0.161 | −0.160 | −0.038 | 0.162 | 0.485 | 0.607 | 0.675 |
| (0.5, 0, 0) | −1.868 | −1.842 | −1.743 | −1.550 | −1.488 | −0.039 | 0.464 | 0.721 |
| (0.5, 0, 0.05) | −1.871 | −1.837 | −1.742 | −1.552 | −1.487 | −0.039 | 0.463 | 0.720 |
| (0.05, 0.05, 0.25) | −0.360 | −0.164 | −0.162 | −0.043 | 0.162 | 0.485 | 0.607 | 0.678 |
| (0, 0, 0) | −0.123 | −0.123 | 0.046 | 0.107 | 0.154 | 0.234 | 0.234 | 0.279 |
| (0.05, 0, 0.25) | −0.375 | −0.172 | −0.158 | −0.047 | 0.162 | 0.485 | 0.607 | 0.678 |
| (0.4, 0, 0) | −1.747 | −1.724 | −1.623 | −1.449 | −1.373 | 0.049 | 0.513 | 0.755 |
| (0.4, 0, 0.05) | −1.735 | −1.732 | −1.636 | −1.446 | −1.375 | 0.049 | 0.521 | 0.757 |
| (0.4, 0, 0.1) | −1.732 | −1.728 | −1.643 | −1.446 | −1.375 | 0.049 | 0.526 | 0.757 |
| (−0.4, 0, 0.05) | −1.763 | −1.711 | −1.610 | −1.456 | −1.370 | 0.050 | 0.503 | 0.753 |
| (0.4, 0, 0.15) | −1.732 | −1.724 | −1.641 | −1.449 | −1.373 | 0.050 | 0.526 | 0.754 |
| (−0.4, 0, 0.1) | −1.780 | −1.695 | −1.596 | −1.464 | −1.366 | 0.051 | 0.492 | 0.750 |
| (0.4, 0, 0.2) | −1.744 | −1.711 | −1.632 | −1.456 | −1.370 | 0.051 | 0.523 | 0.749 |
| (0.05, 0.05, 0.3) | −0.367 | −0.173 | −0.161 | −0.051 | 0.162 | 0.485 | 0.607 | 0.681 |
| (−0.4, 0, 0.15) | −1.796 | −1.678 | −1.584 | −1.474 | −1.362 | 0.053 | 0.481 | 0.746 |
| (0.4, 0, 0.25) | −1.760 | −1.695 | −1.620 | −1.464 | −1.366 | 0.053 | 0.516 | 0.743 |
| (0.05, 0, 0.3) | −0.381 | −0.183 | −0.156 | −0.053 | 0.161 | 0.485 | 0.607 | 0.680 |
| (−0.4, 0, 0.2) | −1.811 | −1.662 | −1.574 | −1.485 | −1.358 | 0.054 | 0.472 | 0.743 |
| (0.4, 0, 0.3) | −1.778 | −1.679 | −1.607 | −1.474 | −1.362 | 0.055 | 0.506 | 0.737 |
| (0, 0.4, 0.15) | −1.825 | −1.646 | −1.566 | −1.496 | −1.355 | 0.056 | 0.464 | 0.740 |
| (0.4, 0.4, 0.25) | −1.796 | −1.662 | −1.594 | −1.485 | −1.359 | 0.056 | 0.495 | 0.733 |
| (0.05, 0.05, 0.35) | −0.374 | −0.184 | −0.158 | −0.057 | 0.162 | 0.485 | 0.607 | 0.682 |
| (0, 0.4, 0.1) | −1.835 | −1.632 | −1.561 | −1.507 | −1.353 | 0.058 | 0.459 | 0.736 |
| (0.4, 0.4, 0.2) | −1.812 | −1.646 | −1.583 | −1.496 | −1.355 | 0.058 | 0.484 | 0.730 |
| (0.05, 0, 0.35) | −0.386 | −0.192 | −0.155 | −0.058 | 0.161 | 0.485 | 0.607 | 0.682 |
| (0, 0.4, 0.05) | −1.842 | −1.620 | −1.558 | −1.516 | −1.351 | 0.059 | 0.456 | 0.733 |
| (0.4, 0.4, 0.15) | −1.826 | −1.632 | −1.573 | −1.507 | −1.353 | 0.059 | 0.474 | 0.729 |
| (0, 0.4, 0) | −1.845 | −1.614 | −1.558 | −1.521 | −1.350 | 0.060 | 0.456 | 0.731 |
| (0.4, 0.4, 0.05) | −1.843 | −1.614 | −1.561 | −1.521 | −1.350 | 0.060 | 0.460 | 0.729 |
| (0.4, 0.4, 0.1) | −1.837 | −1.621 | −1.566 | −1.516 | −1.351 | 0.060 | 0.465 | 0.729 |
| (0.05, 0, 0.4) | −0.388 | −0.198 | −0.154 | −0.061 | 0.161 | 0.485 | 0.607 | 0.683 |
| (0.05, 0.05, 0.4) | −0.380 | −0.193 | −0.156 | −0.061 | 0.161 | 0.485 | 0.607 | 0.683 |
| (0.05, 0, 0.45) | −0.388 | −0.201 | −0.154 | −0.063 | 0.161 | 0.485 | 0.607 | 0.683 |
| (0.05, 0.05, 0.45) | −0.385 | −0.199 | −0.155 | −0.063 | 0.161 | 0.485 | 0.607 | 0.683 |
| (0, 0, 0.1) | −0.121 | −0.121 | −0.074 | 0.145 | 0.222 | 0.234 | 0.234 | 0.280 |
| (0, 0, 0.45) | −0.339 | −0.107 | −0.107 | 0.147 | 0.232 | 0.232 | 0.279 | 0.353 |
| (0, 0, 0.5) | −0.340 | −0.107 | −0.107 | 0.147 | 0.232 | 0.232 | 0.279 | 0.353 |
| (0, 0, 0.4) | −0.335 | −0.108 | −0.108 | 0.147 | 0.232 | 0.233 | 0.279 | 0.352 |
| (0, 0, 0.35) | −0.330 | −0.110 | −0.110 | 0.146 | 0.233 | 0.233 | 0.279 | 0.351 |
| (0, 0, 0.3) | −0.324 | −0.112 | −0.112 | 0.146 | 0.233 | 0.233 | 0.279 | 0.349 |
| (0, 0, 0.25) | −0.310 | −0.114 | −0.114 | 0.146 | 0.233 | 0.233 | 0.278 | 0.342 |
| (0, 0, 0.2) | −0.229 | −0.117 | −0.117 | 0.146 | 0.234 | 0.234 | 0.277 | 0.323 |
| (0, 0, 0.15) | −0.150 | −0.119 | −0.119 | 0.146 | 0.234 | 0.234 | 0.271 | 0.288 |
| (0.35, 0, 0) | −1.616 | −1.583 | −1.456 | −1.325 | −1.233 | 0.163 | 0.569 | 0.835 |
| (−0.35, 0, 0.05) | −1.637 | −1.568 | −1.442 | −1.333 | −1.230 | 0.163 | 0.556 | 0.833 |
| (0.35, 0, 0.05) | −1.596 | −1.594 | −1.471 | −1.320 | −1.235 | 0.164 | 0.582 | 0.837 |
| (−0.35, 0, 0.1) | −1.658 | −1.552 | −1.429 | −1.342 | −1.226 | 0.164 | 0.546 | 0.829 |
| (0.35, 0, 0.1) | −1.601 | −1.579 | −1.485 | −1.318 | −1.237 | 0.165 | 0.595 | 0.839 |
| (−0.35, 0, 0.15) | −1.678 | −1.536 | −1.419 | −1.352 | −1.223 | 0.165 | 0.537 | 0.825 |
| (0.35, 0, 0.15) | −1.599 | −1.569 | −1.494 | −1.318 | −1.236 | 0.167 | 0.607 | 0.838 |

For the density VASP printed:

```
       N       E                     dE             d eps       ncg     rms          rms(c)
DAV:   1    -0.336616719795E+03   -0.33662E+03   -0.95108E+01 52740   0.161E+02    0.183E+01
DAV:   2    -0.394517129423E+04   -0.36086E+04   -0.29572E+04 65145   0.256E+02    0.289E+02
DAV:   3    -0.205965938910E+03    0.37392E+04   -0.10106E+04 59025   0.379E+02    0.108E+02
DAV:   4    -0.369984437043E+03   -0.16402E+03   -0.23750E+03 42225   0.147E+02    0.621E+01
DAV:   5    -0.331521696489E+03    0.38463E+02   -0.69567E+02 48270   0.861E+01    0.308E+01
DAV:   6    -0.310996132175E+03    0.20526E+02   -0.41092E+02 56520   0.626E+01    0.167E+01
DAV:   7    -0.304658135889E+03    0.63380E+01   -0.17802E+02 50385   0.359E+01    0.980E+00
DAV:   8    -0.305438555374E+03   -0.78042E+00   -0.15577E+01 52110   0.166E+01    0.811E+00
DAV:   9    -0.305280507346E+03    0.15805E+00   -0.27215E+00 54300   0.212E+01    0.654E+00
DAV:  10    -0.305189380631E+03    0.91127E-01   -0.11055E+00 49050   0.146E+01    0.496E+00
DAV:  11    -0.305251854572E+03   -0.62474E-01   -0.56144E-01 49785   0.357E+00    0.493E+00
DAV:  12    -0.305231665932E+03    0.20189E-01   -0.60445E-02 54675   0.367E+00    0.554E+00
DAV:  13    -0.305136077474E+03    0.95588E-01   -0.20947E-01 43995   0.102E+01    0.227E+00
DAV:  14    -0.305043485057E+03    0.92592E-01   -0.14118E-01 50580   0.716E+00    0.241E+00
DAV:  15    -0.305007582104E+03    0.35903E-01   -0.73810E-02 49875   0.354E+00    0.185E+00
DAV:  16    -0.305001101766E+03    0.64803E-02   -0.18944E-02 48165   0.887E-01    0.177E+00
DAV:  17    -0.304997952483E+03    0.31493E-02   -0.25879E-03 55380   0.447E-01    0.178E+00
DAV:  18    -0.304990704034E+03    0.72484E-02   -0.48713E-04 41265   0.386E-01    0.172E+00
DAV:  19    -0.304922210852E+03    0.68493E-01   -0.43412E-02 47910   0.442E+00    0.135E+00
DAV:  20    -0.304903676023E+03    0.18535E-01   -0.18584E-02 50580   0.393E+00    0.135E+00
DAV:  21    -0.304889944872E+03    0.13731E-01   -0.14451E-02 46440   0.207E+00    0.115E+00
DAV:  22    -0.304873472670E+03    0.16472E-01   -0.14154E-02 42210   0.265E+00    0.930E-01
DAV:  23    -0.304870257038E+03    0.32156E-02   -0.11174E-02 41880   0.135E+00    0.852E-01
DAV:  24    -0.304870250620E+03    0.64177E-05   -0.37846E-03 47445   0.345E-01    0.845E-01
DAV:  25    -0.304870206722E+03    0.43899E-04   -0.36848E-04 35220   0.127E-01    0.846E-01
DAV:  26    -0.304870146899E+03    0.59822E-04   -0.12527E-05 21630   0.755E-02    0.844E-01
DAV:  27    -0.304869676942E+03    0.46996E-03   -0.17218E-05 21510   0.188E-01    0.836E-01
DAV:  28    -0.304865846768E+03    0.38302E-02   -0.50822E-03 44430   0.291E+00    0.802E-01
DAV:  29    -0.304866499334E+03   -0.65257E-03   -0.25434E-03 38820   0.425E-01    0.806E-01
DAV:  30    -0.304866177036E+03    0.32230E-03   -0.22583E-04 29280   0.138E-01    0.801E-01
DAV:  31    -0.304865977851E+03    0.19919E-03   -0.53112E-05 21030   0.738E-02    0.791E-01
DAV:  32    -0.304863962358E+03    0.20155E-02   -0.56393E-04 35925   0.545E-01    0.722E-01
DAV:  33    -0.304860257990E+03    0.37044E-02   -0.67185E-03 42015   0.204E+00    0.625E-01
DAV:  34    -0.304860216816E+03    0.41175E-04   -0.34449E-03 39525   0.576E-01    0.613E-01
DAV:  35    -0.304859869837E+03    0.34698E-03   -0.76865E-04 39795   0.851E-01    0.583E-01
DAV:  36    -0.304858717467E+03    0.11524E-02   -0.53519E-04 34980   0.759E-01    0.517E-01
DAV:  37    -0.304856881790E+03    0.18357E-02   -0.15585E-03 43770   0.957E-01    0.446E-01
DAV:  38    -0.304856518925E+03    0.36286E-03   -0.89436E-04 43080   0.595E-01    0.420E-01
DAV:  39    -0.304856246176E+03    0.27275E-03   -0.31218E-04 35010   0.305E-01    0.388E-01
DAV:  40    -0.304856056494E+03    0.18968E-03   -0.26058E-04 30810   0.417E-01    0.352E-01
DAV:  41    -0.304855882691E+03    0.17380E-03   -0.11460E-03 40380   0.110E+00    0.286E-01
DAV:  42    -0.304856015770E+03   -0.13308E-03   -0.45556E-04 40170   0.471E-01    0.241E-01
DAV:  43    -0.304856159833E+03   -0.14406E-03   -0.24911E-04 32235   0.328E-01    0.203E-01
DAV:  44    -0.304856203073E+03   -0.43240E-04   -0.29368E-04 35535   0.177E-01    0.182E-01
DAV:  45    -0.304856222782E+03   -0.19708E-04   -0.19216E-04 27510   0.977E-02    0.180E-01
DAV:  46    -0.304856225730E+03   -0.29482E-05   -0.14968E-05 20430   0.225E-02
   1 F= -.30485623E+03 E0= -.30485258E+03  d E =-.728438E-02
```

### The Fermi surface

Counting the electrons on the fine mesh at 300 K puts the Fermi level +48 meV from VASP's. The sheets are:

| Band | Share of the zone filled | States per eV and cell | Speed (10⁶ m/s) | Width (eV) |
| --- | --- | --- | --- | --- |
| 153 | 0.996 | 0.113 | 0.37 | 2.48 |
| 154 | 0.978 | 0.249 | 0.40 | 2.29 |
| 155 | 0.027 | 0.632 | 0.40 | 1.57 |

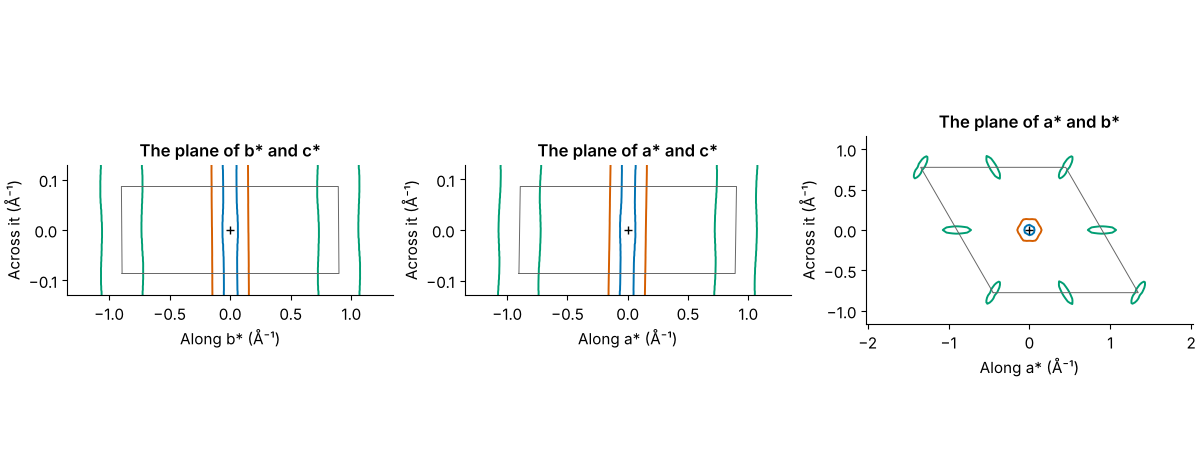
The Fermi surface of MgGa2Ge20 (F1), cut by three planes through Γ, which the cross marks. The grey outline is one cell of the reciprocal lattice, whose a*, b* and c* lie along the Cartesian directions (−0.86, 0.50, −0.06), (0.87, 0.50, 0.03) and (0.00, 0.00, −1.00). A long, thin plane is stretched, so its two axes have different scales. Colours tell the bands apart.

### Conduction

With one time τ between collisions, σ/τ = e² ∑ vv (−∂f/∂E) over a unit volume. At 300 K, in 10¹⁹ S/(m s), it is:

```
    2.399     0.000     0.000
    0.000     2.399     0.000
    0.000     0.000     0.071
```

Each principal value gives a plasma energy ħ√(σ/τε₀). With one free path λ instead, σ/λ is the same sum with each term over its speed. In 10¹⁴ S/m² it is:

```
    0.568     0.000     0.000
    0.000     0.568     0.000
    0.000     0.000     0.018
```

3 bands cross the Fermi level, with 0.043 states per eV and atom and a root mean square speed of 0.40×10⁶ m/s. The unscreened plasma energies along the principal axes are 0.19, 1.1 and 1.1 eV. The product of the resistivity and the free path is 260×10⁻¹⁶ Ω m², the inverse of the mean σ/λ, which is for grains side by side.

| T (K) | Fermi level (meV) | States per eV and atom | σ/τ (S/(m s)) | σ/τ on the coarser mesh | S (μV/K) | S on the coarser mesh |
| --- | --- | --- | --- | --- | --- | --- |
| 300 | +48 | 0.0434 | 1.62×10¹⁹ | 1.70×10¹⁹ | −34.7 | −31.6 |
| 600 | +47 | 0.0416 | 1.75×10¹⁹ | 1.81×10¹⁹ | −46.2 | −45.8 |
| 900 | +49 | 0.0419 | 1.99×10¹⁹ | 2.04×10¹⁹ | −49.9 | −51.9 |

### Limits

The crystal conducts over twenty times worse along (0.00, 0.00, 1.00) than across it, so band transport hardly applies that way. A mesh twice as coarse, on the same density, changes the mean σ/τ by 5%, and a Fourier series smooths the places where bands cross. Spin–orbit coupling is left out. The time between collisions wasn't calculated, since that needs the coupling to phonons, so no resistivity is predicted. One time for all carriers often gives a metal's Seebeck coefficient the wrong sign.
